# Molecular dynamics: survival, melting and thermal motion: LuTiFeIrPt, polymorph F3 (part 2 of 2)

Calculated in a learned interatomic potential, except where DFT or a functional is named.

LuTiFeIrPt is treated as an alloy, with no charges.

## Radial distributions

At 675 K:

| r (Å) | Ti–Ti | Ti–Fe | Ti–Lu | Ti–Ir | Ti–Pt | Fe–Fe | Fe–Lu | Fe–Ir | Fe–Pt | Lu–Lu | Lu–Ir | Lu–Pt | Ir–Ir | Ir–Pt | Pt–Pt |
| --- | --- | --- | --- | --- | --- | --- | --- | --- | --- | --- | --- | --- | --- | --- | --- |
| 2.25 | 0 | 0.11 | 0 | 0.01 | 0 | 0.12 | 0 | 0.02 | 0 | 0 | 0 | 0 | 0 | 0 | 0 |
| 2.35 | 0 | 0.90 | 0 | 0.16 | 0.08 | 0.76 | 0 | 0.51 | 0 | 0 | 0 | 0 | 0 | 0 | 0 |
| 2.45 | 0 | 3.28 | 0 | 1.81 | 1.13 | 3.22 | 0.01 | 3.06 | 0 | 0 | 0 | 0.04 | 0 | 0 | 0 |
| 2.55 | 0 | 5.55 | 0 | 6.16 | 4.47 | 6.61 | 0.10 | 6.24 | 0 | 0 | 0.08 | 0.87 | 0 | 0.01 | 0 |
| 2.65 | 0 | 5.60 | 0 | 9.57 | 7.33 | 8.72 | 0.49 | 6.92 | 0 | 0 | 0.58 | 5.51 | 0 | 0.24 | 0 |
| 2.75 | 0 | 5.01 | 0 | 8.06 | 5.39 | 7.93 | 0.95 | 5.61 | 0 | 0 | 1.34 | 11.79 | 0.03 | 1.42 | 0.02 |
| 2.85 | 0 | 4.25 | 0 | 4.74 | 2.33 | 5.24 | 1.23 | 5.46 | 0 | 0 | 1.56 | 11.21 | 0.17 | 3.45 | 0.18 |
| 2.95 | 0.02 | 3.35 | 0.01 | 1.88 | 0.75 | 2.97 | 0.78 | 4.11 | 0 | 0 | 1.60 | 5.98 | 0.55 | 4.23 | 0.52 |
| 3.05 | 0.18 | 2.09 | 0.15 | 0.74 | 0.29 | 1.99 | 0.37 | 2.33 | 0 | 0.07 | 2.04 | 2.38 | 1.05 | 3.22 | 1.02 |
| 3.15 | 0.67 | 0.87 | 0.73 | 0.40 | 0.09 | 1.67 | 0.15 | 0.90 | 0 | 0.49 | 2.59 | 0.74 | 1.54 | 1.68 | 1.53 |
| 3.25 | 1.88 | 0.25 | 1.87 | 0.22 | 0.06 | 1.80 | 0.03 | 0.26 | 0 | 2.14 | 2.44 | 0.18 | 1.70 | 0.64 | 1.71 |
| 3.35 | 2.85 | 0.05 | 3.20 | 0.11 | 0.02 | 1.87 | 0.01 | 0.05 | 0 | 5.06 | 1.82 | 0.04 | 1.65 | 0.18 | 1.51 |
| 3.45 | 2.74 | 0.01 | 3.42 | 0.05 | 0.01 | 1.90 | 0 | 0.01 | 0 | 6.71 | 0.89 | 0.01 | 1.43 | 0.05 | 1.52 |
| 3.55 | 1.89 | 0 | 2.44 | 0.03 | 0.01 | 1.39 | 0 | 0 | 0.01 | 5.95 | 0.41 | 0 | 1.36 | 0.01 | 1.40 |
| 3.65 | 1.04 | 0 | 1.42 | 0 | 0 | 0.99 | 0 | 0 | 0.03 | 4.11 | 0.13 | 0 | 1.15 | 0 | 1.11 |
| 3.75 | 0.67 | 0 | 0.74 | 0 | 0 | 0.59 | 0 | 0 | 0.12 | 2.08 | 0.03 | 0 | 1.14 | 0 | 0.72 |
| 3.85 | 0.79 | 0 | 0.38 | 0 | 0 | 0.46 | 0 | 0.02 | 0.42 | 0.72 | 0 | 0.01 | 1.34 | 0.01 | 0.61 |
| 3.95 | 1.21 | 0.01 | 0.33 | 0 | 0 | 0.68 | 0 | 0.10 | 0.80 | 0.58 | 0 | 0.03 | 1.69 | 0.05 | 0.69 |
| 4.05 | 1.48 | 0.11 | 0.38 | 0 | 0.01 | 1.14 | 0.01 | 0.35 | 0.97 | 0.91 | 0 | 0.11 | 2.24 | 0.18 | 1.29 |
| 4.15 | 1.53 | 0.48 | 0.40 | 0 | 0.02 | 1.78 | 0.03 | 0.93 | 0.85 | 1.17 | 0 | 0.28 | 2.21 | 0.52 | 2.12 |
| 4.25 | 1.42 | 1.33 | 0.44 | 0.01 | 0.04 | 1.73 | 0.14 | 1.80 | 0.49 | 1.22 | 0 | 0.61 | 1.90 | 1.10 | 2.99 |
| 4.35 | 0.98 | 2.36 | 0.35 | 0.06 | 0.08 | 1.14 | 0.33 | 2.41 | 0.26 | 0.92 | 0 | 0.94 | 1.38 | 2.04 | 3.69 |
| 4.45 | 0.71 | 2.98 | 0.23 | 0.25 | 0.17 | 0.72 | 0.64 | 2.55 | 0.14 | 0.57 | 0.02 | 1.24 | 0.62 | 2.57 | 4.01 |
| 4.55 | 0.68 | 2.70 | 0.39 | 0.78 | 0.25 | 0.24 | 0.90 | 2.24 | 0.31 | 0.20 | 0.07 | 1.16 | 0.25 | 2.61 | 3.18 |
| 4.65 | 0.79 | 2.01 | 1.10 | 1.66 | 0.41 | 0.06 | 0.88 | 1.99 | 0.97 | 0.29 | 0.19 | 0.87 | 0.06 | 1.95 | 1.85 |
| 4.75 | 0.77 | 1.72 | 2.07 | 2.37 | 0.88 | 0.02 | 0.77 | 2.17 | 1.96 | 0.53 | 0.35 | 0.65 | 0.01 | 1.23 | 0.74 |
| 4.85 | 0.61 | 2.04 | 2.27 | 2.37 | 1.55 | 0.04 | 0.63 | 2.65 | 2.76 | 0.80 | 0.39 | 0.71 | 0.07 | 0.57 | 0.20 |
| 4.95 | 0.57 | 2.21 | 1.76 | 1.67 | 2.18 | 0.14 | 0.64 | 2.85 | 2.56 | 0.66 | 0.46 | 0.91 | 0.35 | 0.23 | 0.14 |
| 5.05 | 0.87 | 2.06 | 1.20 | 0.93 | 2.28 | 0.50 | 0.62 | 2.38 | 2.02 | 0.50 | 0.82 | 1.32 | 1.06 | 0.05 | 0.28 |
| 5.15 | 1.52 | 1.55 | 1.13 | 0.82 | 1.75 | 1.15 | 0.83 | 1.60 | 1.64 | 0.55 | 1.79 | 1.38 | 1.93 | 0.01 | 0.65 |
| 5.25 | 2.15 | 1.17 | 1.45 | 1.07 | 1.21 | 2.21 | 1.33 | 1.08 | 1.36 | 1.25 | 2.69 | 1.40 | 2.50 | 0 | 1.24 |
| 5.35 | 2.55 | 1.04 | 1.49 | 1.48 | 1.00 | 3.11 | 1.78 | 0.88 | 1.01 | 2.16 | 3.08 | 1.67 | 2.81 | 0.01 | 1.98 |
| 5.45 | 2.20 | 1.02 | 1.20 | 1.70 | 0.98 | 3.41 | 1.88 | 0.87 | 0.68 | 2.17 | 2.49 | 1.85 | 2.47 | 0.03 | 2.08 |
| 5.55 | 1.63 | 0.91 | 0.71 | 1.68 | 1.03 | 3.00 | 1.66 | 0.77 | 0.54 | 1.44 | 1.94 | 1.83 | 1.87 | 0.14 | 1.47 |
| 5.65 | 1.15 | 0.73 | 0.38 | 1.40 | 0.96 | 2.12 | 1.45 | 0.55 | 0.57 | 0.62 | 1.41 | 1.41 | 1.60 | 0.34 | 0.77 |
| 5.75 | 0.79 | 0.49 | 0.24 | 0.93 | 0.81 | 1.25 | 1.14 | 0.35 | 0.82 | 0.61 | 1.04 | 0.93 | 1.33 | 0.60 | 0.30 |
| 5.85 | 0.70 | 0.21 | 0.25 | 0.52 | 0.79 | 0.63 | 0.91 | 0.16 | 0.96 | 1.00 | 0.78 | 0.74 | 1.06 | 0.90 | 0.13 |
| 5.95 | 0.48 | 0.12 | 0.31 | 0.24 | 1.03 | 0.26 | 0.66 | 0.05 | 0.80 | 1.36 | 0.48 | 0.90 | 0.60 | 0.85 | 0.07 |

At 1050 K:

| r (Å) | Ti–Ti | Ti–Fe | Ti–Lu | Ti–Ir | Ti–Pt | Fe–Fe | Fe–Lu | Fe–Ir | Fe–Pt | Lu–Lu | Lu–Ir | Lu–Pt | Ir–Ir | Ir–Pt | Pt–Pt |
| --- | --- | --- | --- | --- | --- | --- | --- | --- | --- | --- | --- | --- | --- | --- | --- |
| 2.15 | 0 | 0.04 | 0 | 0 | 0 | 0.04 | 0 | 0.01 | 0 | 0 | 0 | 0 | 0 | 0 | 0 |
| 2.25 | 0 | 0.37 | 0 | 0.05 | 0.01 | 0.38 | 0 | 0.12 | 0 | 0 | 0 | 0 | 0 | 0 | 0 |
| 2.35 | 0 | 1.35 | 0 | 0.57 | 0.29 | 1.57 | 0 | 1.01 | 0 | 0 | 0 | 0 | 0 | 0 | 0 |
| 2.45 | 0 | 3.21 | 0 | 2.59 | 1.42 | 3.83 | 0.03 | 3.38 | 0 | 0 | 0 | 0.18 | 0 | 0 | 0 |
| 2.55 | 0 | 4.74 | 0 | 5.99 | 4.20 | 5.93 | 0.15 | 5.49 | 0 | 0 | 0.14 | 1.47 | 0 | 0.06 | 0 |
| 2.65 | 0 | 5.28 | 0 | 7.82 | 5.83 | 7.55 | 0.42 | 6.23 | 0 | 0 | 0.52 | 5.96 | 0.01 | 0.60 | 0.02 |
| 2.75 | 0 | 4.99 | 0 | 7.00 | 5.06 | 6.44 | 0.89 | 5.65 | 0 | 0 | 1.20 | 10.03 | 0.11 | 1.83 | 0.06 |
| 2.85 | 0.01 | 4.20 | 0.01 | 4.80 | 2.91 | 5.34 | 0.98 | 5.09 | 0 | 0.01 | 1.76 | 10.08 | 0.29 | 3.04 | 0.33 |
| 2.95 | 0.08 | 3.26 | 0.07 | 2.71 | 1.34 | 3.52 | 0.77 | 3.92 | 0 | 0.02 | 1.79 | 6.35 | 0.70 | 3.31 | 0.54 |
| 3.05 | 0.39 | 2.04 | 0.38 | 1.27 | 0.54 | 2.64 | 0.48 | 2.39 | 0 | 0.15 | 2.13 | 2.90 | 0.99 | 2.94 | 0.98 |
| 3.15 | 1.00 | 1.19 | 0.97 | 0.69 | 0.19 | 2.04 | 0.26 | 1.44 | 0 | 0.79 | 2.31 | 1.35 | 1.34 | 1.75 | 1.24 |
| 3.25 | 1.68 | 0.51 | 1.91 | 0.34 | 0.08 | 1.84 | 0.08 | 0.59 | 0 | 2.24 | 2.11 | 0.47 | 1.59 | 1.04 | 1.49 |
| 3.35 | 2.15 | 0.20 | 2.63 | 0.12 | 0.04 | 1.71 | 0.04 | 0.20 | 0 | 4.44 | 1.63 | 0.10 | 1.49 | 0.44 | 1.50 |
| 3.45 | 2.29 | 0.08 | 2.85 | 0.09 | 0.02 | 1.47 | 0 | 0.06 | 0.01 | 5.64 | 1.04 | 0.05 | 1.33 | 0.17 | 1.38 |
| 3.55 | 1.92 | 0.02 | 2.40 | 0.03 | 0.01 | 1.41 | 0 | 0.03 | 0.02 | 5.50 | 0.56 | 0.01 | 1.16 | 0.05 | 1.32 |
| 3.65 | 1.34 | 0.01 | 1.59 | 0.02 | 0 | 1.05 | 0 | 0.02 | 0.06 | 4.36 | 0.27 | 0.01 | 1.25 | 0.01 | 1.17 |
| 3.75 | 1.12 | 0 | 0.99 | 0 | 0 | 0.93 | 0 | 0.01 | 0.24 | 2.57 | 0.12 | 0 | 1.31 | 0.01 | 0.93 |
| 3.85 | 1.00 | 0.02 | 0.61 | 0 | 0 | 0.85 | 0 | 0.06 | 0.41 | 1.37 | 0.03 | 0.03 | 1.42 | 0.04 | 0.81 |
| 3.95 | 1.11 | 0.11 | 0.38 | 0 | 0 | 0.88 | 0.01 | 0.19 | 0.64 | 0.95 | 0.01 | 0.06 | 1.72 | 0.10 | 0.91 |
| 4.05 | 1.29 | 0.27 | 0.37 | 0 | 0.01 | 1.10 | 0.02 | 0.49 | 0.78 | 0.88 | 0 | 0.17 | 1.94 | 0.27 | 1.44 |
| 4.15 | 1.31 | 0.67 | 0.39 | 0.02 | 0.02 | 1.42 | 0.07 | 0.96 | 0.73 | 1.03 | 0 | 0.32 | 2.22 | 0.57 | 2.21 |
| 4.25 | 1.35 | 1.30 | 0.38 | 0.05 | 0.06 | 1.35 | 0.18 | 1.49 | 0.57 | 1.03 | 0 | 0.57 | 1.83 | 1.15 | 2.73 |
| 4.35 | 1.06 | 2.02 | 0.36 | 0.16 | 0.11 | 1.22 | 0.37 | 2.04 | 0.38 | 0.90 | 0.01 | 0.83 | 1.48 | 1.78 | 3.55 |
| 4.45 | 0.86 | 2.32 | 0.41 | 0.41 | 0.18 | 0.77 | 0.59 | 2.31 | 0.33 | 0.63 | 0.04 | 1.02 | 0.84 | 2.17 | 3.64 |
| 4.55 | 0.70 | 2.48 | 0.58 | 0.85 | 0.27 | 0.43 | 0.76 | 2.31 | 0.51 | 0.41 | 0.10 | 1.02 | 0.35 | 2.20 | 3.00 |
| 4.65 | 0.77 | 2.29 | 1.11 | 1.45 | 0.57 | 0.22 | 0.80 | 2.18 | 1.06 | 0.46 | 0.18 | 0.98 | 0.16 | 1.92 | 1.98 |
| 4.75 | 0.74 | 2.02 | 1.65 | 1.87 | 0.95 | 0.10 | 0.73 | 2.30 | 1.70 | 0.48 | 0.28 | 0.83 | 0.07 | 1.37 | 1.03 |
| 4.85 | 0.66 | 2.05 | 1.79 | 1.96 | 1.41 | 0.12 | 0.74 | 2.52 | 2.18 | 0.61 | 0.40 | 0.83 | 0.17 | 0.87 | 0.40 |
| 4.95 | 0.72 | 2.04 | 1.79 | 1.78 | 1.77 | 0.32 | 0.70 | 2.57 | 2.33 | 0.63 | 0.59 | 0.91 | 0.50 | 0.47 | 0.25 |
| 5.05 | 1.00 | 1.87 | 1.48 | 1.32 | 1.94 | 0.64 | 0.74 | 2.28 | 2.04 | 0.58 | 0.99 | 1.20 | 1.06 | 0.17 | 0.33 |
| 5.15 | 1.44 | 1.60 | 1.33 | 1.07 | 1.69 | 1.23 | 0.94 | 1.78 | 1.80 | 0.72 | 1.76 | 1.31 | 1.70 | 0.07 | 0.62 |
| 5.25 | 1.98 | 1.32 | 1.30 | 1.14 | 1.42 | 1.99 | 1.25 | 1.34 | 1.41 | 1.21 | 2.35 | 1.47 | 2.18 | 0.03 | 1.19 |
| 5.35 | 2.14 | 1.13 | 1.40 | 1.32 | 1.15 | 2.52 | 1.54 | 1.01 | 1.12 | 1.76 | 2.66 | 1.55 | 2.40 | 0.03 | 1.67 |
| 5.45 | 2.13 | 1.03 | 1.18 | 1.48 | 1.01 | 2.82 | 1.71 | 0.79 | 0.85 | 1.90 | 2.38 | 1.64 | 2.37 | 0.07 | 1.82 |
| 5.55 | 1.74 | 0.89 | 0.83 | 1.42 | 0.96 | 2.55 | 1.65 | 0.71 | 0.72 | 1.48 | 2.06 | 1.60 | 2.02 | 0.19 | 1.55 |
| 5.65 | 1.29 | 0.69 | 0.52 | 1.27 | 0.96 | 2.19 | 1.43 | 0.53 | 0.67 | 0.96 | 1.54 | 1.43 | 1.70 | 0.41 | 0.93 |
| 5.75 | 0.93 | 0.52 | 0.36 | 1.03 | 0.95 | 1.55 | 1.22 | 0.42 | 0.75 | 0.82 | 1.08 | 1.15 | 1.42 | 0.54 | 0.50 |
| 5.85 | 0.70 | 0.36 | 0.28 | 0.71 | 0.97 | 1.01 | 0.96 | 0.28 | 0.78 | 0.92 | 0.81 | 1.03 | 1.08 | 0.75 | 0.26 |
| 5.95 | 0.52 | 0.23 | 0.25 | 0.48 | 1.06 | 0.55 | 0.77 | 0.16 | 0.72 | 1.00 | 0.66 | 1.06 | 0.75 | 0.77 | 0.13 |

At 1425 K:

| r (Å) | Ti–Ti | Ti–Fe | Ti–Lu | Ti–Ir | Ti–Pt | Fe–Fe | Fe–Lu | Fe–Ir | Fe–Pt | Lu–Lu | Lu–Ir | Lu–Pt | Ir–Ir | Ir–Pt | Pt–Pt |
| --- | --- | --- | --- | --- | --- | --- | --- | --- | --- | --- | --- | --- | --- | --- | --- |
| 2.05 | 0 | 0.02 | 0 | 0 | 0 | 0 | 0 | 0 | 0 | 0 | 0 | 0 | 0 | 0 | 0 |
| 2.15 | 0 | 0.12 | 0 | 0.02 | 0 | 0.13 | 0 | 0.04 | 0 | 0 | 0 | 0 | 0 | 0 | 0 |
| 2.25 | 0 | 0.58 | 0 | 0.12 | 0.08 | 0.90 | 0 | 0.25 | 0 | 0 | 0 | 0 | 0 | 0 | 0 |
| 2.35 | 0 | 1.53 | 0 | 0.98 | 0.55 | 2.18 | 0 | 1.50 | 0 | 0 | 0 | 0.02 | 0 | 0 | 0 |
| 2.45 | 0 | 3.07 | 0 | 3.37 | 1.91 | 4.00 | 0.04 | 3.56 | 0 | 0 | 0.03 | 0.34 | 0 | 0.03 | 0 |
| 2.55 | 0 | 4.54 | 0 | 5.83 | 3.70 | 5.88 | 0.19 | 5.20 | 0 | 0 | 0.21 | 2.19 | 0.01 | 0.17 | 0 |
| 2.65 | 0.01 | 5.17 | 0 | 6.54 | 4.97 | 6.15 | 0.47 | 6.02 | 0 | 0 | 0.63 | 5.86 | 0.03 | 0.89 | 0.04 |
| 2.75 | 0.01 | 4.83 | 0.01 | 6.29 | 4.44 | 6.24 | 0.70 | 5.97 | 0 | 0 | 1.19 | 8.84 | 0.13 | 2.01 | 0.05 |
| 2.85 | 0.05 | 4.00 | 0.05 | 4.53 | 3.03 | 4.54 | 0.89 | 4.56 | 0 | 0.01 | 1.60 | 8.54 | 0.36 | 2.84 | 0.28 |
| 2.95 | 0.17 | 3.08 | 0.17 | 2.99 | 1.71 | 3.83 | 0.72 | 3.47 | 0 | 0.06 | 1.72 | 6.28 | 0.64 | 3.00 | 0.59 |
| 3.05 | 0.44 | 2.28 | 0.53 | 1.67 | 0.83 | 2.89 | 0.55 | 2.54 | 0 | 0.29 | 2.02 | 3.69 | 0.91 | 2.67 | 0.81 |
| 3.15 | 1.02 | 1.24 | 1.14 | 0.93 | 0.42 | 2.08 | 0.29 | 1.45 | 0 | 1.00 | 2.06 | 1.87 | 1.14 | 1.73 | 1.16 |
| 3.25 | 1.35 | 0.70 | 1.80 | 0.45 | 0.18 | 1.89 | 0.15 | 0.81 | 0 | 2.16 | 1.86 | 0.88 | 1.38 | 1.05 | 1.23 |
| 3.35 | 1.78 | 0.36 | 2.38 | 0.28 | 0.08 | 1.64 | 0.07 | 0.39 | 0 | 3.91 | 1.52 | 0.36 | 1.25 | 0.56 | 1.36 |
| 3.45 | 2.07 | 0.12 | 2.37 | 0.14 | 0.04 | 1.45 | 0.02 | 0.19 | 0.02 | 4.70 | 1.15 | 0.14 | 1.32 | 0.26 | 1.32 |
| 3.55 | 1.78 | 0.08 | 2.22 | 0.09 | 0.01 | 1.41 | 0.01 | 0.09 | 0.06 | 5.10 | 0.73 | 0.05 | 1.28 | 0.13 | 1.18 |
| 3.65 | 1.59 | 0.03 | 1.65 | 0.04 | 0.02 | 1.26 | 0 | 0.04 | 0.14 | 4.32 | 0.43 | 0.02 | 1.36 | 0.05 | 1.24 |
| 3.75 | 1.34 | 0.02 | 1.19 | 0.02 | 0.01 | 1.13 | 0 | 0.06 | 0.25 | 3.13 | 0.24 | 0.02 | 1.53 | 0.03 | 1.16 |
| 3.85 | 1.19 | 0.06 | 0.79 | 0.02 | 0.01 | 1.10 | 0.01 | 0.09 | 0.40 | 1.89 | 0.13 | 0.03 | 1.65 | 0.07 | 1.08 |
| 3.95 | 1.30 | 0.14 | 0.56 | 0.01 | 0.01 | 1.25 | 0.02 | 0.27 | 0.64 | 1.45 | 0.07 | 0.09 | 1.85 | 0.14 | 1.36 |
| 4.05 | 1.36 | 0.37 | 0.47 | 0.03 | 0.02 | 1.19 | 0.05 | 0.57 | 0.64 | 1.15 | 0.03 | 0.17 | 2.10 | 0.28 | 1.64 |
| 4.15 | 1.40 | 0.78 | 0.42 | 0.07 | 0.03 | 1.31 | 0.10 | 0.91 | 0.64 | 1.02 | 0.01 | 0.29 | 2.06 | 0.60 | 2.15 |
| 4.25 | 1.17 | 1.20 | 0.36 | 0.12 | 0.07 | 1.19 | 0.18 | 1.44 | 0.56 | 0.91 | 0.01 | 0.44 | 1.73 | 1.07 | 2.68 |
| 4.35 | 1.00 | 1.68 | 0.35 | 0.28 | 0.14 | 1.01 | 0.38 | 1.77 | 0.53 | 0.84 | 0.02 | 0.67 | 1.36 | 1.46 | 2.95 |
| 4.45 | 0.85 | 2.07 | 0.45 | 0.56 | 0.22 | 0.75 | 0.53 | 2.09 | 0.49 | 0.57 | 0.07 | 0.82 | 0.79 | 1.85 | 3.00 |
| 4.55 | 0.76 | 2.42 | 0.62 | 0.95 | 0.41 | 0.47 | 0.66 | 2.26 | 0.73 | 0.48 | 0.11 | 0.99 | 0.50 | 1.95 | 2.65 |
| 4.65 | 0.72 | 2.40 | 0.96 | 1.37 | 0.68 | 0.31 | 0.73 | 2.45 | 1.12 | 0.37 | 0.19 | 0.99 | 0.23 | 1.79 | 2.03 |
| 4.75 | 0.68 | 2.27 | 1.30 | 1.61 | 1.02 | 0.23 | 0.78 | 2.58 | 1.53 | 0.51 | 0.30 | 0.98 | 0.17 | 1.45 | 1.46 |
| 4.85 | 0.65 | 2.13 | 1.63 | 1.68 | 1.45 | 0.26 | 0.75 | 2.47 | 1.88 | 0.48 | 0.49 | 1.06 | 0.25 | 1.08 | 0.85 |
| 4.95 | 0.81 | 2.00 | 1.69 | 1.65 | 1.63 | 0.49 | 0.75 | 2.38 | 2.05 | 0.62 | 0.75 | 1.07 | 0.56 | 0.71 | 0.54 |
| 5.05 | 1.09 | 1.84 | 1.55 | 1.38 | 1.68 | 0.79 | 0.83 | 2.18 | 1.98 | 0.68 | 1.14 | 1.16 | 0.99 | 0.37 | 0.55 |
| 5.15 | 1.43 | 1.48 | 1.46 | 1.19 | 1.49 | 1.22 | 0.99 | 1.75 | 1.73 | 0.94 | 1.61 | 1.20 | 1.63 | 0.20 | 0.69 |
| 5.25 | 1.85 | 1.25 | 1.39 | 1.12 | 1.28 | 1.72 | 1.21 | 1.35 | 1.43 | 1.18 | 2.02 | 1.24 | 2.00 | 0.10 | 1.04 |
| 5.35 | 2.03 | 1.11 | 1.34 | 1.14 | 1.12 | 2.04 | 1.41 | 0.98 | 1.19 | 1.53 | 2.28 | 1.34 | 2.33 | 0.08 | 1.57 |
| 5.45 | 2.00 | 0.95 | 1.16 | 1.23 | 1.01 | 2.24 | 1.49 | 0.80 | 0.98 | 1.57 | 2.13 | 1.37 | 2.31 | 0.11 | 1.57 |
| 5.55 | 1.66 | 0.83 | 0.95 | 1.20 | 0.90 | 2.30 | 1.53 | 0.65 | 0.94 | 1.47 | 1.92 | 1.43 | 2.06 | 0.17 | 1.42 |
| 5.65 | 1.40 | 0.73 | 0.63 | 1.22 | 0.95 | 1.93 | 1.37 | 0.57 | 0.85 | 1.16 | 1.46 | 1.41 | 1.81 | 0.33 | 1.09 |
| 5.75 | 1.13 | 0.61 | 0.46 | 1.06 | 0.99 | 1.69 | 1.23 | 0.47 | 0.82 | 0.85 | 1.21 | 1.31 | 1.51 | 0.50 | 0.63 |
| 5.85 | 0.78 | 0.48 | 0.31 | 0.88 | 1.07 | 1.32 | 1.07 | 0.34 | 0.72 | 0.82 | 0.93 | 1.30 | 1.03 | 0.60 | 0.35 |
| 5.95 | 0.54 | 0.39 | 0.24 | 0.71 | 1.10 | 0.91 | 0.88 | 0.31 | 0.64 | 0.87 | 0.86 | 1.31 | 0.79 | 0.66 | 0.22 |

At 1800 K:

| r (Å) | Ti–Ti | Ti–Fe | Ti–Lu | Ti–Ir | Ti–Pt | Fe–Fe | Fe–Lu | Fe–Ir | Fe–Pt | Lu–Lu | Lu–Ir | Lu–Pt | Ir–Ir | Ir–Pt | Pt–Pt |
| --- | --- | --- | --- | --- | --- | --- | --- | --- | --- | --- | --- | --- | --- | --- | --- |
| 1.95 | 0 | 0.01 | 0 | 0 | 0 | 0.01 | 0 | 0 | 0 | 0 | 0 | 0 | 0 | 0 | 0 |
| 2.05 | 0 | 0.11 | 0 | 0 | 0 | 0.05 | 0 | 0 | 0 | 0 | 0 | 0 | 0 | 0 | 0 |
| 2.15 | 0 | 0.30 | 0 | 0.04 | 0.02 | 0.30 | 0 | 0.06 | 0 | 0 | 0 | 0 | 0 | 0 | 0 |
| 2.25 | 0 | 0.94 | 0 | 0.36 | 0.13 | 1.17 | 0 | 0.44 | 0 | 0 | 0 | 0.01 | 0 | 0 | 0 |
| 2.35 | 0 | 1.81 | 0 | 1.37 | 0.82 | 2.92 | 0 | 1.96 | 0 | 0 | 0 | 0.03 | 0 | 0 | 0 |
| 2.45 | 0.01 | 2.97 | 0 | 3.19 | 1.98 | 4.50 | 0.07 | 3.69 | 0 | 0 | 0.04 | 0.67 | 0 | 0.10 | 0.01 |
| 2.55 | 0 | 4.00 | 0 | 5.33 | 3.51 | 5.09 | 0.28 | 5.08 | 0 | 0 | 0.23 | 2.40 | 0.01 | 0.34 | 0 |
| 2.65 | 0.01 | 4.60 | 0 | 5.95 | 4.07 | 5.26 | 0.43 | 5.46 | 0 | 0 | 0.60 | 5.90 | 0.06 | 1.11 | 0.09 |
| 2.75 | 0.05 | 4.45 | 0.04 | 5.32 | 4.06 | 5.10 | 0.71 | 5.24 | 0 | 0.01 | 1.28 | 7.71 | 0.26 | 1.85 | 0.20 |
| 2.85 | 0.17 | 3.99 | 0.09 | 4.57 | 2.98 | 4.39 | 0.79 | 4.49 | 0 | 0.02 | 1.73 | 7.70 | 0.47 | 2.45 | 0.39 |
| 2.95 | 0.28 | 3.09 | 0.32 | 3.17 | 1.93 | 3.68 | 0.70 | 3.27 | 0 | 0.15 | 1.83 | 6.18 | 0.72 | 2.58 | 0.57 |
| 3.05 | 0.67 | 2.11 | 0.63 | 2.05 | 1.17 | 3.15 | 0.45 | 2.49 | 0 | 0.46 | 2.08 | 4.05 | 0.93 | 2.22 | 0.78 |
| 3.15 | 0.95 | 1.61 | 1.30 | 1.29 | 0.62 | 2.71 | 0.36 | 1.72 | 0 | 1.10 | 1.91 | 2.37 | 1.06 | 1.76 | 0.94 |
| 3.25 | 1.37 | 0.89 | 1.71 | 0.75 | 0.35 | 2.12 | 0.16 | 1.13 | 0.02 | 2.15 | 1.67 | 1.19 | 1.12 | 1.26 | 1.19 |
| 3.35 | 1.63 | 0.56 | 2.03 | 0.48 | 0.17 | 1.59 | 0.12 | 0.57 | 0.04 | 3.36 | 1.40 | 0.63 | 1.19 | 0.76 | 1.25 |
| 3.45 | 1.79 | 0.29 | 2.11 | 0.22 | 0.08 | 1.47 | 0.05 | 0.33 | 0.02 | 4.10 | 1.04 | 0.27 | 1.18 | 0.47 | 1.14 |
| 3.55 | 1.66 | 0.13 | 1.98 | 0.12 | 0.06 | 1.28 | 0.03 | 0.20 | 0.12 | 4.59 | 0.81 | 0.13 | 1.46 | 0.28 | 1.21 |
| 3.65 | 1.53 | 0.11 | 1.52 | 0.07 | 0.04 | 1.23 | 0.01 | 0.16 | 0.17 | 4.01 | 0.50 | 0.07 | 1.39 | 0.14 | 1.26 |
| 3.75 | 1.38 | 0.09 | 1.26 | 0.05 | 0.02 | 1.18 | 0.02 | 0.12 | 0.28 | 3.36 | 0.28 | 0.06 | 1.34 | 0.11 | 1.12 |
| 3.85 | 1.37 | 0.17 | 0.98 | 0.04 | 0.02 | 1.11 | 0.03 | 0.20 | 0.39 | 2.37 | 0.20 | 0.09 | 1.65 | 0.13 | 1.33 |
| 3.95 | 1.24 | 0.26 | 0.72 | 0.04 | 0.02 | 1.21 | 0.03 | 0.38 | 0.52 | 1.75 | 0.13 | 0.11 | 1.71 | 0.20 | 1.63 |
| 4.05 | 1.28 | 0.47 | 0.55 | 0.08 | 0.02 | 1.27 | 0.11 | 0.63 | 0.53 | 1.36 | 0.05 | 0.21 | 1.86 | 0.35 | 1.71 |
| 4.15 | 1.26 | 0.79 | 0.47 | 0.13 | 0.05 | 1.30 | 0.14 | 0.88 | 0.56 | 1.03 | 0.03 | 0.33 | 1.82 | 0.60 | 2.11 |
| 4.25 | 1.08 | 1.14 | 0.44 | 0.23 | 0.10 | 1.14 | 0.24 | 1.23 | 0.60 | 0.90 | 0.04 | 0.48 | 1.67 | 0.96 | 2.66 |
| 4.35 | 1.05 | 1.49 | 0.40 | 0.38 | 0.17 | 0.95 | 0.34 | 1.64 | 0.59 | 0.82 | 0.05 | 0.61 | 1.32 | 1.25 | 2.78 |
| 4.45 | 0.99 | 1.89 | 0.55 | 0.65 | 0.24 | 0.82 | 0.47 | 1.91 | 0.67 | 0.68 | 0.08 | 0.73 | 1.09 | 1.59 | 2.97 |
| 4.55 | 0.90 | 2.07 | 0.67 | 0.90 | 0.44 | 0.67 | 0.61 | 2.11 | 0.80 | 0.60 | 0.15 | 0.82 | 0.75 | 1.61 | 2.64 |
| 4.65 | 0.74 | 2.18 | 0.92 | 1.22 | 0.64 | 0.49 | 0.71 | 2.32 | 1.14 | 0.51 | 0.19 | 0.95 | 0.44 | 1.61 | 2.04 |
| 4.75 | 0.78 | 2.20 | 1.26 | 1.42 | 0.98 | 0.43 | 0.81 | 2.39 | 1.40 | 0.52 | 0.36 | 0.97 | 0.35 | 1.42 | 1.40 |
| 4.85 | 0.84 | 2.11 | 1.38 | 1.50 | 1.16 | 0.46 | 0.80 | 2.37 | 1.68 | 0.52 | 0.54 | 1.03 | 0.41 | 1.23 | 1.00 |
| 4.95 | 0.83 | 1.99 | 1.51 | 1.46 | 1.41 | 0.58 | 0.83 | 2.34 | 1.80 | 0.51 | 0.76 | 1.03 | 0.63 | 0.87 | 0.69 |
| 5.05 | 1.03 | 1.86 | 1.59 | 1.40 | 1.50 | 0.86 | 0.92 | 2.13 | 1.73 | 0.62 | 1.16 | 1.15 | 0.99 | 0.59 | 0.56 |
| 5.15 | 1.44 | 1.64 | 1.49 | 1.29 | 1.43 | 1.15 | 1.04 | 1.79 | 1.73 | 0.87 | 1.46 | 1.20 | 1.43 | 0.38 | 0.70 |
| 5.25 | 1.52 | 1.37 | 1.47 | 1.20 | 1.33 | 1.46 | 1.23 | 1.47 | 1.45 | 1.10 | 1.88 | 1.24 | 1.74 | 0.21 | 0.88 |
| 5.35 | 1.76 | 1.17 | 1.27 | 1.15 | 1.24 | 1.70 | 1.33 | 1.19 | 1.30 | 1.35 | 2.00 | 1.25 | 2.02 | 0.19 | 1.25 |
| 5.45 | 1.74 | 1.01 | 1.14 | 1.10 | 1.13 | 1.90 | 1.36 | 0.92 | 1.14 | 1.51 | 1.98 | 1.31 | 2.09 | 0.22 | 1.43 |
| 5.55 | 1.66 | 0.89 | 0.90 | 1.08 | 1.02 | 1.90 | 1.43 | 0.75 | 1.01 | 1.42 | 1.87 | 1.36 | 1.93 | 0.31 | 1.39 |
| 5.65 | 1.55 | 0.75 | 0.77 | 1.12 | 1.02 | 1.88 | 1.32 | 0.60 | 0.89 | 1.20 | 1.54 | 1.33 | 1.87 | 0.41 | 1.07 |
| 5.75 | 1.15 | 0.62 | 0.53 | 1.02 | 1.11 | 1.55 | 1.20 | 0.48 | 0.79 | 1.01 | 1.31 | 1.42 | 1.49 | 0.48 | 0.88 |
| 5.85 | 0.89 | 0.51 | 0.40 | 0.95 | 1.11 | 1.47 | 1.05 | 0.41 | 0.73 | 0.93 | 1.07 | 1.36 | 1.23 | 0.61 | 0.58 |
| 5.95 | 0.74 | 0.46 | 0.30 | 0.83 | 1.10 | 1.13 | 0.93 | 0.34 | 0.62 | 0.83 | 0.89 | 1.35 | 0.92 | 0.64 | 0.38 |

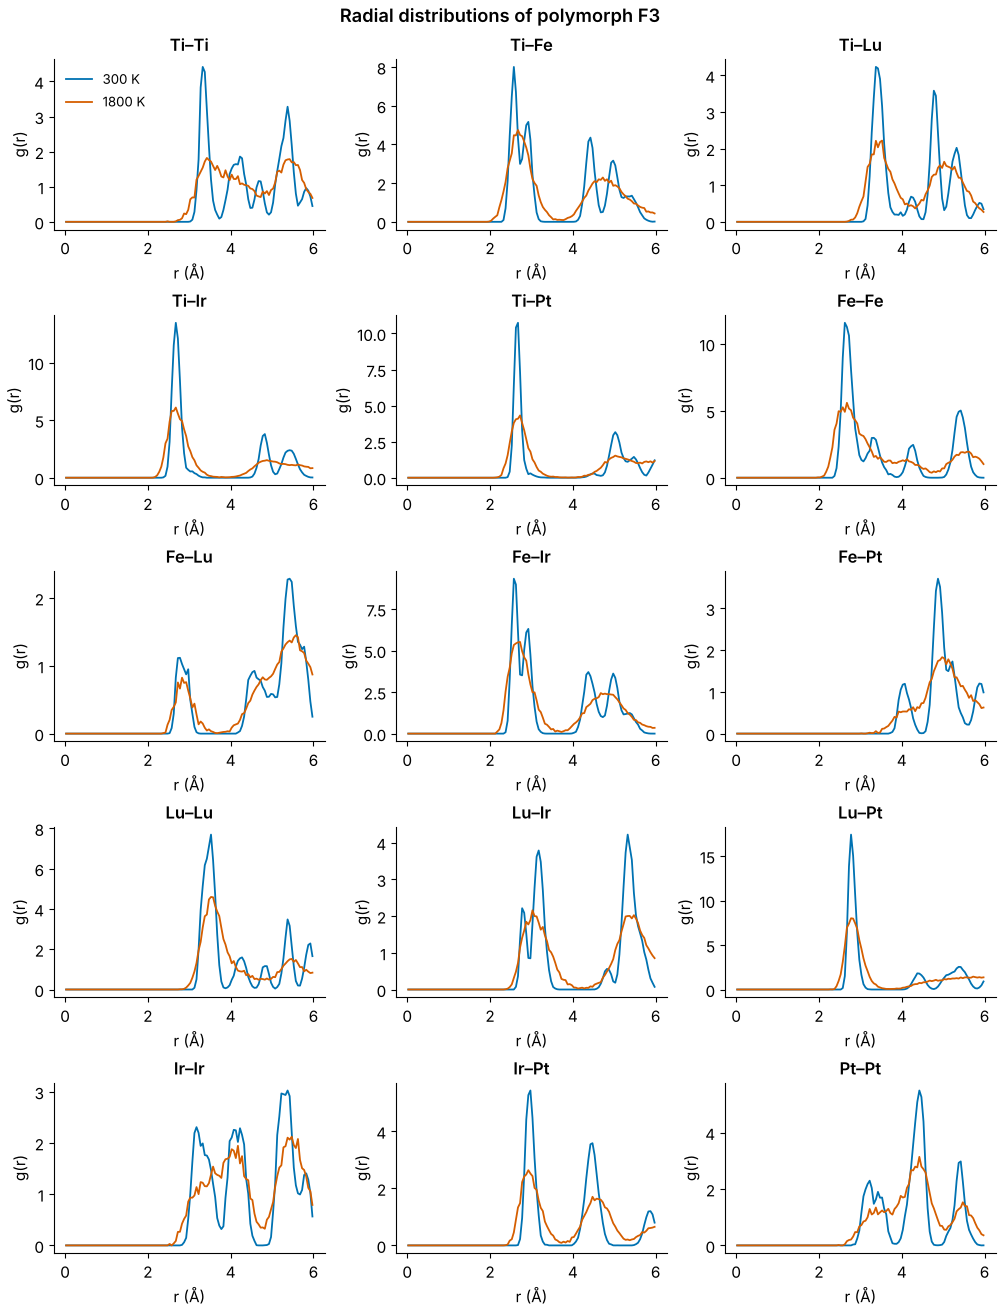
The radial distribution of each pair of elements in polymorph F3, at 300 and 1800 K.

The number of neighbours is the integral of 4πr²ρ g(r) out to the minimum after the first peak, on the finer steps. A peak under 0.8 doesn't count, and a pair is left out unless g(r), smoothed, then falls to under 1 and under 0.6 of the peak within the range gathered.

| T (K) | Pair | Peak (Å) | Height | Minimum (Å) | Of the second round the first | Of the first round the second |
| --- | --- | --- | --- | --- | --- | --- |
| 300 | Ti–Ti | 3.33 | 4.4 | 3.75 | 2.01 | 2.01 |
| 675 | Ti–Ti | 3.33 | 2.9 | 3.80 | 2.10 | 2.10 |
| 1050 | Ti–Ti | 3.43 | 2.3 | 4.85 | 4.93 | 4.93 |
| 1425 | Ti–Ti | 3.43 | 2.1 | 4.85 | 4.86 | 4.86 |
| 1800 | Ti–Ti | 3.43 | 1.8 | 4.70 | 4.46 | 4.46 |
| 675 | Ti–Fe | 2.58 | 6.0 | 3.65 | 3.50 | 3.50 |
| 1050 | Ti–Fe | 2.62 | 5.6 | 3.75 | 3.50 | 3.50 |
| 1425 | Ti–Fe | 2.68 | 5.3 | 3.75 | 3.50 | 3.50 |
| 1800 | Ti–Fe | 2.68 | 4.7 | 3.75 | 3.50 | 3.50 |
| 300 | Ti–Lu | 3.38 | 4.2 | 4.50 | 3.12 | 3.12 |
| 675 | Ti–Lu | 3.38 | 3.5 | 4.45 | 3.09 | 3.09 |
| 1050 | Ti–Lu | 3.43 | 2.9 | 4.05 | 2.67 | 2.67 |
| 1425 | Ti–Lu | 3.33 | 2.4 | 4.30 | 2.92 | 2.92 |
| 1800 | Ti–Lu | 3.53 | 2.2 | 4.35 | 2.95 | 2.95 |
| 300 | Ti–Ir | 2.68 | 13.5 | 3.55 | 3.75 | 3.75 |
| 675 | Ti–Ir | 2.68 | 10.2 | 3.85 | 3.75 | 3.75 |
| 1050 | Ti–Ir | 2.68 | 8.2 | 3.90 | 3.75 | 3.75 |
| 1425 | Ti–Ir | 2.73 | 6.7 | 3.95 | 3.75 | 3.75 |
| 1800 | Ti–Ir | 2.68 | 6.1 | 3.90 | 3.75 | 3.75 |
| 300 | Ti–Pt | 2.68 | 10.7 | 3.55 | 2.37 | 2.37 |
| 675 | Ti–Pt | 2.68 | 7.4 | 3.90 | 2.38 | 2.38 |
| 1050 | Ti–Pt | 2.68 | 6.0 | 3.90 | 2.38 | 2.38 |
| 1425 | Ti–Pt | 2.68 | 5.2 | 3.90 | 2.37 | 2.37 |
| 1800 | Ti–Pt | 2.73 | 4.3 | 3.95 | 2.38 | 2.38 |
| 675 | Fe–Fe | 2.68 | 9.0 | 3.85 | 5.94 | 5.94 |
| 1050 | Fe–Fe | 2.62 | 7.5 | 4.80 | 8.00 | 8.00 |
| 1425 | Fe–Fe | 2.58 | 6.6 | 4.80 | 8.00 | 8.00 |
| 1800 | Fe–Fe | 2.68 | 5.6 | 4.75 | 7.92 | 7.92 |
| 300 | Fe–Lu | 2.78 | 1.1 | 3.40 | 0.50 | 0.50 |
| 675 | Fe–Lu | 2.88 | 1.3 | 3.50 | 0.50 | 0.50 |
| 1050 | Fe–Lu | 2.83 | 1.1 | 3.60 | 0.50 | 0.50 |
| 1425 | Fe–Lu | 2.83 | 0.9 | 3.70 | 0.50 | 0.50 |
| 675 | Fe–Ir | 2.62 | 7.1 | 3.70 | 4.00 | 4.00 |
| 1050 | Fe–Ir | 2.62 | 6.3 | 3.70 | 4.00 | 4.00 |
| 1425 | Fe–Ir | 2.73 | 6.2 | 3.70 | 4.00 | 4.00 |
| 1800 | Fe–Ir | 2.73 | 5.5 | 3.70 | 3.99 | 3.99 |
| 300 | Fe–Pt | 4.08 | 1.2 | 4.50 | 1.00 | 1.00 |
| 675 | Fe–Pt | 4.08 | 1.0 | 4.45 | 0.99 | 0.99 |
| 1050 | Fe–Pt | 4.98 | 2.4 | 5.65 | 7.09 | 7.09 |
| 300 | Lu–Lu | 3.53 | 7.7 | 3.90 | 5.01 | 5.01 |
| 675 | Lu–Lu | 3.48 | 7.0 | 4.60 | 6.49 | 6.49 |
| 1050 | Lu–Lu | 3.48 | 5.7 | 4.65 | 6.54 | 6.54 |
| 1425 | Lu–Lu | 3.53 | 5.4 | 4.65 | 6.51 | 6.51 |
| 1800 | Lu–Lu | 3.53 | 4.6 | 4.85 | 6.78 | 6.78 |
| 300 | Lu–Ir | 3.18 | 3.8 | 3.80 | 2.25 | 2.25 |
| 675 | Lu–Ir | 3.18 | 2.7 | 4.15 | 2.25 | 2.25 |
| 1050 | Lu–Ir | 3.18 | 2.3 | 4.15 | 2.25 | 2.25 |
| 1425 | Lu–Ir | 3.12 | 2.1 | 4.25 | 2.25 | 2.25 |
| 1800 | Lu–Ir | 3.03 | 2.2 | 4.20 | 2.25 | 2.25 |
| 300 | Lu–Pt | 2.78 | 17.4 | 3.40 | 4.62 | 4.62 |
| 675 | Lu–Pt | 2.78 | 12.9 | 3.65 | 4.63 | 4.63 |
| 1050 | Lu–Pt | 2.83 | 11.0 | 3.70 | 4.63 | 4.63 |
| 1425 | Lu–Pt | 2.78 | 9.2 | 3.75 | 4.63 | 4.63 |
| 1800 | Lu–Pt | 2.78 | 8.0 | 3.75 | 4.63 | 4.63 |
| 300 | Ir–Ir | 3.18 | 2.3 | 3.80 | 2.02 | 2.02 |
| 1800 | Ir–Ir | 4.17 | 1.9 | 4.80 | 5.01 | 5.01 |
| 300 | Ir–Pt | 2.98 | 5.4 | 3.55 | 2.00 | 2.00 |
| 675 | Ir–Pt | 2.93 | 4.3 | 3.75 | 2.00 | 2.00 |
| 1050 | Ir–Pt | 2.93 | 3.4 | 3.70 | 2.00 | 2.00 |
| 1425 | Ir–Pt | 2.93 | 3.1 | 3.75 | 2.00 | 2.00 |
| 1800 | Ir–Pt | 2.93 | 2.6 | 3.75 | 1.99 | 1.99 |
| 300 | Pt–Pt | 3.23 | 2.3 | 3.85 | 2.00 | 2.00 |
| 675 | Pt–Pt | 3.23 | 1.9 | 3.90 | 2.03 | 2.03 |
| 1050 | Pt–Pt | 3.28 | 1.6 | 3.85 | 1.91 | 1.91 |
| 1800 | Pt–Pt | 4.42 | 3.1 | 5.05 | 8.05 | 8.05 |

## Vibrational spectra

Each element's spectrum is the power of the Fourier transform of its velocities, in overlapping windows of 4 ps, with the frequencies corrected for the time step. For comparison the 960 harmonic modes of the same box were found at 0 K by finite displacements, up to 8.6 THz, and none is imaginary beyond 0.3i THz. The difference between the two is from expansion and anharmonic motion.

The spectrum of Ti in 1/THz, smoothed by a Gaussian of σ = 0.15 THz, up to 9.6 THz and without the empty rows:

| THz | Harmonic | 300 K | 675 K | 1050 K | 1425 K | 1800 K |
| --- | --- | --- | --- | --- | --- | --- |
| 0.12 | 0.002 | 0.000 | 0.000 | 0.000 | 0.000 | 0.001 |
| 0.38 | 0.000 | 0.000 | 0.002 | 0.001 | 0.002 | 0.003 |
| 0.62 | 0.001 | 0.002 | 0.005 | 0.004 | 0.007 | 0.008 |
| 0.88 | 0.003 | 0.006 | 0.010 | 0.010 | 0.014 | 0.016 |
| 1.12 | 0.008 | 0.011 | 0.017 | 0.018 | 0.021 | 0.024 |
| 1.38 | 0.016 | 0.021 | 0.026 | 0.027 | 0.029 | 0.031 |
| 1.62 | 0.023 | 0.027 | 0.031 | 0.032 | 0.034 | 0.036 |
| 1.88 | 0.027 | 0.029 | 0.034 | 0.034 | 0.037 | 0.041 |
| 2.12 | 0.030 | 0.032 | 0.037 | 0.037 | 0.040 | 0.045 |
| 2.38 | 0.031 | 0.032 | 0.037 | 0.039 | 0.042 | 0.047 |
| 2.62 | 0.034 | 0.030 | 0.036 | 0.042 | 0.044 | 0.053 |
| 2.88 | 0.030 | 0.030 | 0.036 | 0.046 | 0.049 | 0.061 |
| 3.12 | 0.027 | 0.033 | 0.039 | 0.050 | 0.053 | 0.066 |
| 3.38 | 0.029 | 0.035 | 0.044 | 0.052 | 0.056 | 0.071 |
| 3.62 | 0.031 | 0.034 | 0.045 | 0.052 | 0.063 | 0.080 |
| 3.88 | 0.025 | 0.033 | 0.048 | 0.059 | 0.076 | 0.093 |
| 4.12 | 0.028 | 0.041 | 0.064 | 0.072 | 0.090 | 0.107 |
| 4.38 | 0.047 | 0.056 | 0.078 | 0.089 | 0.107 | 0.121 |
| 4.62 | 0.068 | 0.071 | 0.090 | 0.111 | 0.127 | 0.136 |
| 4.88 | 0.071 | 0.084 | 0.110 | 0.136 | 0.147 | 0.152 |
| 5.12 | 0.063 | 0.100 | 0.137 | 0.157 | 0.161 | 0.166 |
| 5.38 | 0.090 | 0.130 | 0.159 | 0.164 | 0.169 | 0.187 |
| 5.62 | 0.147 | 0.167 | 0.163 | 0.165 | 0.191 | 0.225 |
| 5.88 | 0.177 | 0.184 | 0.170 | 0.186 | 0.241 | 0.262 |
| 6.12 | 0.169 | 0.191 | 0.218 | 0.248 | 0.293 | 0.285 |
| 6.38 | 0.183 | 0.227 | 0.306 | 0.319 | 0.310 | 0.290 |
| 6.62 | 0.246 | 0.312 | 0.364 | 0.340 | 0.308 | 0.274 |
| 6.88 | 0.359 | 0.366 | 0.345 | 0.332 | 0.293 | 0.241 |
| 7.12 | 0.377 | 0.344 | 0.325 | 0.309 | 0.248 | 0.199 |
| 7.38 | 0.341 | 0.338 | 0.309 | 0.248 | 0.191 | 0.152 |
| 7.62 | 0.368 | 0.346 | 0.247 | 0.181 | 0.140 | 0.109 |
| 7.88 | 0.382 | 0.290 | 0.167 | 0.122 | 0.095 | 0.081 |
| 8.12 | 0.277 | 0.194 | 0.097 | 0.077 | 0.065 | 0.061 |
| 8.38 | 0.226 | 0.098 | 0.054 | 0.051 | 0.047 | 0.046 |
| 8.62 | 0.058 | 0.035 | 0.033 | 0.036 | 0.037 | 0.037 |
| 8.88 | 0.003 | 0.016 | 0.023 | 0.028 | 0.029 | 0.029 |
| 9.12 | 0.000 | 0.010 | 0.016 | 0.021 | 0.023 | 0.024 |
| 9.38 | 0.000 | 0.007 | 0.013 | 0.017 | 0.019 | 0.020 |
| 9.62 | 0.000 | 0.006 | 0.010 | 0.013 | 0.015 | 0.018 |

The spectrum of Fe in 1/THz, smoothed by a Gaussian of σ = 0.15 THz, up to 9.6 THz and without the empty rows:

| THz | Harmonic | 300 K | 675 K | 1050 K | 1425 K | 1800 K |
| --- | --- | --- | --- | --- | --- | --- |
| 0.12 | 0.003 | 0.000 | 0.000 | 0.000 | 0.000 | 0.001 |
| 0.38 | 0.000 | 0.000 | 0.002 | 0.001 | 0.003 | 0.003 |
| 0.62 | 0.002 | 0.002 | 0.006 | 0.004 | 0.008 | 0.009 |
| 0.88 | 0.002 | 0.005 | 0.010 | 0.010 | 0.014 | 0.018 |
| 1.12 | 0.008 | 0.012 | 0.015 | 0.017 | 0.021 | 0.029 |
| 1.38 | 0.016 | 0.022 | 0.023 | 0.025 | 0.031 | 0.040 |
| 1.62 | 0.023 | 0.029 | 0.029 | 0.032 | 0.040 | 0.050 |
| 1.88 | 0.023 | 0.029 | 0.033 | 0.037 | 0.045 | 0.056 |
| 2.12 | 0.025 | 0.034 | 0.040 | 0.042 | 0.050 | 0.060 |
| 2.38 | 0.036 | 0.041 | 0.043 | 0.048 | 0.054 | 0.066 |
| 2.62 | 0.043 | 0.038 | 0.044 | 0.052 | 0.059 | 0.083 |
| 2.88 | 0.037 | 0.037 | 0.044 | 0.058 | 0.073 | 0.108 |
| 3.12 | 0.034 | 0.041 | 0.049 | 0.074 | 0.102 | 0.132 |
| 3.38 | 0.036 | 0.048 | 0.068 | 0.106 | 0.143 | 0.158 |
| 3.62 | 0.041 | 0.062 | 0.102 | 0.154 | 0.187 | 0.193 |
| 3.88 | 0.052 | 0.095 | 0.165 | 0.207 | 0.225 | 0.222 |
| 4.12 | 0.102 | 0.178 | 0.245 | 0.242 | 0.236 | 0.232 |
| 4.38 | 0.245 | 0.273 | 0.262 | 0.243 | 0.233 | 0.228 |
| 4.62 | 0.318 | 0.286 | 0.233 | 0.236 | 0.241 | 0.230 |
| 4.88 | 0.235 | 0.265 | 0.237 | 0.252 | 0.249 | 0.228 |
| 5.12 | 0.262 | 0.274 | 0.263 | 0.263 | 0.236 | 0.211 |
| 5.38 | 0.323 | 0.272 | 0.263 | 0.242 | 0.200 | 0.186 |
| 5.62 | 0.295 | 0.248 | 0.226 | 0.202 | 0.167 | 0.168 |
| 5.88 | 0.217 | 0.229 | 0.181 | 0.167 | 0.158 | 0.161 |
| 6.12 | 0.240 | 0.214 | 0.175 | 0.154 | 0.159 | 0.158 |
| 6.38 | 0.236 | 0.193 | 0.190 | 0.156 | 0.154 | 0.150 |
| 6.62 | 0.180 | 0.164 | 0.175 | 0.151 | 0.149 | 0.139 |
| 6.88 | 0.133 | 0.126 | 0.144 | 0.147 | 0.147 | 0.131 |
| 7.12 | 0.102 | 0.110 | 0.137 | 0.145 | 0.136 | 0.117 |
| 7.38 | 0.111 | 0.128 | 0.144 | 0.130 | 0.115 | 0.094 |
| 7.62 | 0.131 | 0.151 | 0.136 | 0.107 | 0.089 | 0.068 |
| 7.88 | 0.174 | 0.147 | 0.107 | 0.079 | 0.060 | 0.049 |
| 8.12 | 0.162 | 0.113 | 0.068 | 0.052 | 0.041 | 0.036 |
| 8.38 | 0.115 | 0.064 | 0.039 | 0.034 | 0.030 | 0.028 |
| 8.62 | 0.034 | 0.025 | 0.023 | 0.024 | 0.023 | 0.023 |
| 8.88 | 0.003 | 0.011 | 0.015 | 0.018 | 0.019 | 0.019 |
| 9.12 | 0.000 | 0.006 | 0.011 | 0.014 | 0.015 | 0.016 |
| 9.38 | 0.000 | 0.004 | 0.009 | 0.011 | 0.013 | 0.014 |
| 9.62 | 0.000 | 0.003 | 0.007 | 0.009 | 0.011 | 0.012 |

The spectrum of Lu in 1/THz, smoothed by a Gaussian of σ = 0.15 THz, up to 9.6 THz and without the empty rows:

| THz | Harmonic | 300 K | 675 K | 1050 K | 1425 K | 1800 K |
| --- | --- | --- | --- | --- | --- | --- |
| 0.12 | 0.008 | 0.000 | 0.000 | 0.001 | 0.001 | 0.002 |
| 0.38 | 0.001 | 0.001 | 0.003 | 0.004 | 0.007 | 0.009 |
| 0.62 | 0.003 | 0.006 | 0.012 | 0.018 | 0.022 | 0.032 |
| 0.88 | 0.014 | 0.020 | 0.030 | 0.043 | 0.048 | 0.067 |
| 1.12 | 0.038 | 0.049 | 0.059 | 0.076 | 0.083 | 0.103 |
| 1.38 | 0.084 | 0.097 | 0.095 | 0.114 | 0.121 | 0.138 |
| 1.62 | 0.112 | 0.138 | 0.134 | 0.148 | 0.156 | 0.174 |
| 1.88 | 0.157 | 0.172 | 0.178 | 0.177 | 0.190 | 0.204 |
| 2.12 | 0.200 | 0.207 | 0.205 | 0.201 | 0.220 | 0.225 |
| 2.38 | 0.211 | 0.211 | 0.216 | 0.232 | 0.249 | 0.245 |
| 2.62 | 0.226 | 0.215 | 0.242 | 0.277 | 0.282 | 0.271 |
| 2.88 | 0.263 | 0.247 | 0.278 | 0.318 | 0.298 | 0.299 |
| 3.12 | 0.283 | 0.275 | 0.293 | 0.317 | 0.285 | 0.306 |
| 3.38 | 0.281 | 0.265 | 0.296 | 0.292 | 0.275 | 0.303 |
| 3.62 | 0.246 | 0.247 | 0.296 | 0.285 | 0.300 | 0.311 |
| 3.88 | 0.236 | 0.278 | 0.298 | 0.291 | 0.317 | 0.310 |
| 4.12 | 0.285 | 0.309 | 0.295 | 0.288 | 0.299 | 0.284 |
| 4.38 | 0.286 | 0.290 | 0.298 | 0.285 | 0.264 | 0.217 |
| 4.62 | 0.300 | 0.299 | 0.290 | 0.235 | 0.192 | 0.135 |
| 4.88 | 0.327 | 0.294 | 0.202 | 0.134 | 0.109 | 0.083 |
| 5.12 | 0.249 | 0.177 | 0.091 | 0.069 | 0.065 | 0.057 |
| 5.38 | 0.079 | 0.061 | 0.044 | 0.045 | 0.047 | 0.043 |
| 5.62 | 0.018 | 0.030 | 0.032 | 0.031 | 0.033 | 0.033 |
| 5.88 | 0.019 | 0.028 | 0.022 | 0.021 | 0.024 | 0.027 |
| 6.12 | 0.021 | 0.019 | 0.014 | 0.016 | 0.020 | 0.022 |
| 6.38 | 0.009 | 0.010 | 0.012 | 0.014 | 0.017 | 0.019 |
| 6.62 | 0.004 | 0.009 | 0.011 | 0.013 | 0.014 | 0.016 |
| 6.88 | 0.005 | 0.009 | 0.010 | 0.011 | 0.012 | 0.013 |
| 7.12 | 0.008 | 0.008 | 0.008 | 0.010 | 0.010 | 0.010 |
| 7.38 | 0.005 | 0.006 | 0.007 | 0.008 | 0.008 | 0.008 |
| 7.62 | 0.005 | 0.005 | 0.006 | 0.006 | 0.006 | 0.006 |
| 7.88 | 0.004 | 0.004 | 0.004 | 0.004 | 0.004 | 0.004 |
| 8.12 | 0.003 | 0.003 | 0.003 | 0.003 | 0.003 | 0.003 |
| 8.38 | 0.002 | 0.002 | 0.002 | 0.002 | 0.002 | 0.003 |
| 8.62 | 0.000 | 0.001 | 0.001 | 0.002 | 0.002 | 0.002 |
| 8.88 | 0.000 | 0.001 | 0.001 | 0.001 | 0.001 | 0.002 |
| 9.12 | 0.000 | 0.000 | 0.001 | 0.001 | 0.001 | 0.001 |
| 9.38 | 0.000 | 0.000 | 0.000 | 0.001 | 0.001 | 0.001 |
| 9.62 | 0.000 | 0.000 | 0.000 | 0.001 | 0.001 | 0.001 |

The spectrum of Ir in 1/THz, smoothed by a Gaussian of σ = 0.15 THz, up to 9.6 THz and without the empty rows:

| THz | Harmonic | 300 K | 675 K | 1050 K | 1425 K | 1800 K |
| --- | --- | --- | --- | --- | --- | --- |
| 0.12 | 0.009 | 0.000 | 0.001 | 0.001 | 0.002 | 0.003 |
| 0.38 | 0.001 | 0.002 | 0.009 | 0.006 | 0.011 | 0.013 |
| 0.62 | 0.006 | 0.009 | 0.026 | 0.023 | 0.035 | 0.041 |
| 0.88 | 0.014 | 0.031 | 0.049 | 0.053 | 0.068 | 0.086 |
| 1.12 | 0.045 | 0.062 | 0.085 | 0.097 | 0.113 | 0.147 |
| 1.38 | 0.081 | 0.120 | 0.142 | 0.155 | 0.173 | 0.214 |
| 1.62 | 0.145 | 0.170 | 0.184 | 0.205 | 0.231 | 0.279 |
| 1.88 | 0.169 | 0.194 | 0.227 | 0.251 | 0.289 | 0.343 |
| 2.12 | 0.207 | 0.263 | 0.302 | 0.322 | 0.359 | 0.395 |
| 2.38 | 0.325 | 0.352 | 0.370 | 0.395 | 0.421 | 0.426 |
| 2.62 | 0.423 | 0.400 | 0.431 | 0.460 | 0.453 | 0.425 |
| 2.88 | 0.449 | 0.459 | 0.461 | 0.473 | 0.426 | 0.365 |
| 3.12 | 0.496 | 0.486 | 0.416 | 0.398 | 0.350 | 0.277 |
| 3.38 | 0.468 | 0.407 | 0.334 | 0.292 | 0.253 | 0.202 |
| 3.62 | 0.358 | 0.283 | 0.242 | 0.199 | 0.165 | 0.145 |
| 3.88 | 0.205 | 0.171 | 0.156 | 0.134 | 0.117 | 0.105 |
| 4.12 | 0.105 | 0.111 | 0.112 | 0.095 | 0.087 | 0.077 |
| 4.38 | 0.091 | 0.093 | 0.086 | 0.066 | 0.062 | 0.059 |
| 4.62 | 0.087 | 0.070 | 0.054 | 0.046 | 0.046 | 0.048 |
| 4.88 | 0.049 | 0.043 | 0.034 | 0.036 | 0.038 | 0.041 |
| 5.12 | 0.026 | 0.028 | 0.029 | 0.032 | 0.033 | 0.036 |
| 5.38 | 0.018 | 0.024 | 0.027 | 0.029 | 0.031 | 0.031 |
| 5.62 | 0.025 | 0.026 | 0.025 | 0.027 | 0.028 | 0.029 |
| 5.88 | 0.024 | 0.025 | 0.023 | 0.025 | 0.026 | 0.027 |
| 6.12 | 0.024 | 0.025 | 0.023 | 0.024 | 0.025 | 0.026 |
| 6.38 | 0.026 | 0.025 | 0.024 | 0.023 | 0.023 | 0.024 |
| 6.62 | 0.025 | 0.020 | 0.021 | 0.021 | 0.020 | 0.021 |
| 6.88 | 0.015 | 0.014 | 0.017 | 0.019 | 0.018 | 0.018 |
| 7.12 | 0.009 | 0.013 | 0.015 | 0.017 | 0.016 | 0.016 |
| 7.38 | 0.011 | 0.014 | 0.015 | 0.014 | 0.014 | 0.013 |
| 7.62 | 0.012 | 0.014 | 0.013 | 0.012 | 0.011 | 0.010 |
| 7.88 | 0.014 | 0.013 | 0.010 | 0.009 | 0.008 | 0.008 |
| 8.12 | 0.013 | 0.010 | 0.007 | 0.007 | 0.006 | 0.006 |
| 8.38 | 0.010 | 0.006 | 0.005 | 0.005 | 0.005 | 0.005 |
| 8.62 | 0.003 | 0.003 | 0.003 | 0.004 | 0.004 | 0.004 |
| 8.88 | 0.000 | 0.001 | 0.002 | 0.003 | 0.003 | 0.004 |
| 9.12 | 0.000 | 0.001 | 0.002 | 0.002 | 0.003 | 0.003 |
| 9.38 | 0.000 | 0.001 | 0.001 | 0.002 | 0.002 | 0.003 |
| 9.62 | 0.000 | 0.001 | 0.001 | 0.002 | 0.002 | 0.002 |

The spectrum of Pt in 1/THz, smoothed by a Gaussian of σ = 0.15 THz, up to 9.6 THz and without the empty rows:

| THz | Harmonic | 300 K | 675 K | 1050 K | 1425 K | 1800 K |
| --- | --- | --- | --- | --- | --- | --- |
| 0.12 | 0.009 | 0.000 | 0.000 | 0.001 | 0.001 | 0.002 |
| 0.38 | 0.001 | 0.001 | 0.004 | 0.004 | 0.008 | 0.012 |
| 0.62 | 0.004 | 0.007 | 0.015 | 0.020 | 0.026 | 0.041 |
| 0.88 | 0.017 | 0.025 | 0.036 | 0.050 | 0.056 | 0.085 |
| 1.12 | 0.046 | 0.059 | 0.074 | 0.092 | 0.102 | 0.133 |
| 1.38 | 0.104 | 0.112 | 0.121 | 0.139 | 0.156 | 0.185 |
| 1.62 | 0.134 | 0.161 | 0.172 | 0.189 | 0.214 | 0.244 |
| 1.88 | 0.192 | 0.225 | 0.239 | 0.245 | 0.276 | 0.304 |
| 2.12 | 0.272 | 0.295 | 0.296 | 0.293 | 0.324 | 0.336 |
| 2.38 | 0.292 | 0.307 | 0.316 | 0.324 | 0.347 | 0.329 |
| 2.62 | 0.301 | 0.300 | 0.324 | 0.341 | 0.339 | 0.310 |
| 2.88 | 0.329 | 0.308 | 0.308 | 0.332 | 0.317 | 0.306 |
| 3.12 | 0.301 | 0.307 | 0.291 | 0.315 | 0.304 | 0.290 |
| 3.38 | 0.304 | 0.311 | 0.308 | 0.298 | 0.272 | 0.245 |
| 3.62 | 0.347 | 0.299 | 0.284 | 0.253 | 0.221 | 0.212 |
| 3.88 | 0.260 | 0.248 | 0.227 | 0.204 | 0.192 | 0.202 |
| 4.12 | 0.195 | 0.197 | 0.197 | 0.189 | 0.185 | 0.188 |
| 4.38 | 0.171 | 0.177 | 0.195 | 0.190 | 0.174 | 0.147 |
| 4.62 | 0.196 | 0.188 | 0.186 | 0.157 | 0.130 | 0.095 |
| 4.88 | 0.204 | 0.170 | 0.130 | 0.094 | 0.079 | 0.061 |
| 5.12 | 0.125 | 0.096 | 0.067 | 0.053 | 0.049 | 0.043 |
| 5.38 | 0.043 | 0.040 | 0.037 | 0.035 | 0.035 | 0.034 |
| 5.62 | 0.022 | 0.024 | 0.026 | 0.025 | 0.027 | 0.029 |
| 5.88 | 0.017 | 0.019 | 0.018 | 0.020 | 0.024 | 0.027 |
| 6.12 | 0.013 | 0.014 | 0.016 | 0.020 | 0.024 | 0.024 |
| 6.38 | 0.008 | 0.012 | 0.018 | 0.021 | 0.022 | 0.021 |
| 6.62 | 0.009 | 0.015 | 0.020 | 0.020 | 0.019 | 0.018 |
| 6.88 | 0.014 | 0.018 | 0.017 | 0.017 | 0.016 | 0.014 |
| 7.12 | 0.016 | 0.015 | 0.014 | 0.014 | 0.012 | 0.011 |
| 7.38 | 0.012 | 0.012 | 0.012 | 0.010 | 0.009 | 0.009 |
| 7.62 | 0.011 | 0.011 | 0.008 | 0.007 | 0.007 | 0.007 |
| 7.88 | 0.011 | 0.008 | 0.005 | 0.005 | 0.005 | 0.005 |
| 8.12 | 0.006 | 0.005 | 0.003 | 0.003 | 0.004 | 0.004 |
| 8.38 | 0.004 | 0.002 | 0.002 | 0.003 | 0.003 | 0.003 |
| 8.62 | 0.001 | 0.001 | 0.002 | 0.002 | 0.003 | 0.003 |
| 8.88 | 0.000 | 0.001 | 0.001 | 0.002 | 0.002 | 0.002 |
| 9.12 | 0.000 | 0.001 | 0.001 | 0.001 | 0.002 | 0.002 |
| 9.38 | 0.000 | 0.000 | 0.001 | 0.001 | 0.001 | 0.002 |
| 9.62 | 0.000 | 0.000 | 0.001 | 0.001 | 0.001 | 0.001 |

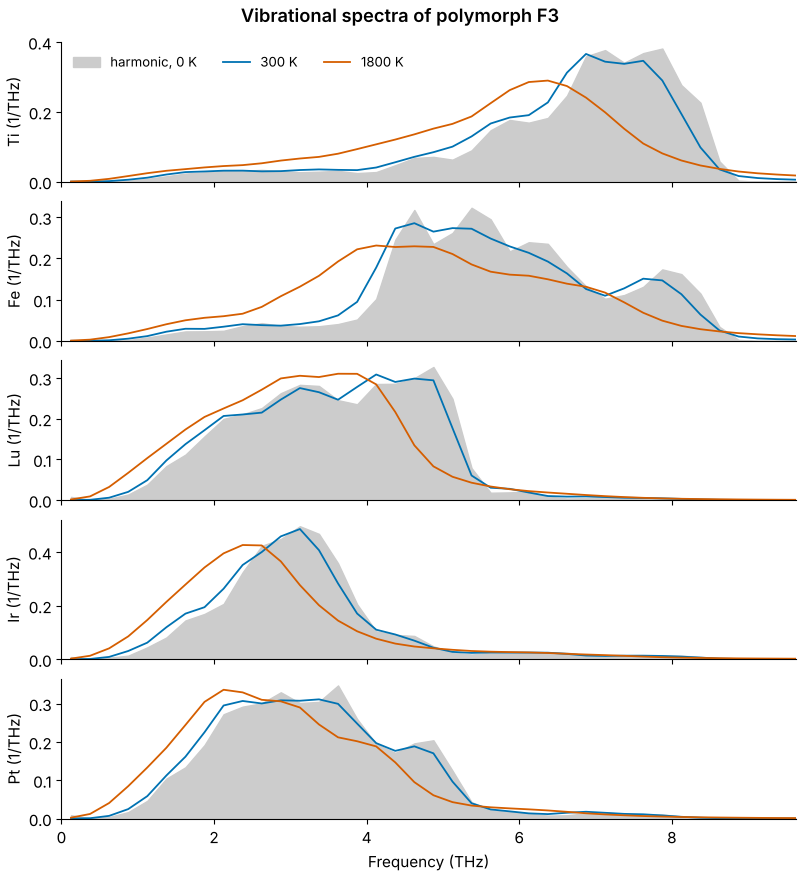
Each element's vibrational spectrum in polymorph F3, from its velocities at 300 and 1800 K, over the harmonic spectrum of the same box at 0 K (grey). Each curve has an area of 1.

Each element's mean frequency is the first moment of its spectrum before smoothing, from 0.2 THz to a quarter above the highest harmonic mode. Broad tails count in it, so it can rise while the peaks fall. The table has it in THz, with the error from the scatter between parts of the run, and its change from the harmonic one.

| Element | Harmonic | 300 K | 675 K | 1050 K | 1425 K | 1800 K |
| --- | --- | --- | --- | --- | --- | --- |
| Ti | 6.62 | 6.42 ± 0.02 (−2.9%) | 6.15 ± 0.01 (−7.1%) | 6.01 ± 0.02 (−9.1%) | 5.86 ± 0.01 (−11.4%) | 5.69 ± 0.01 (−14.0%) |
| Fe | 5.69 | 5.53 ± 0.02 (−2.7%) | 5.39 ± 0.01 (−5.2%) | 5.24 ± 0.01 (−7.8%) | 5.10 ± 0.02 (−10.4%) | 4.93 ± 0.02 (−13.3%) |
| Lu | 3.59 | 3.55 ± 0.02 (−1.1%) | 3.44 ± 0.01 (−4.0%) | 3.34 ± 0.03 (−6.9%) | 3.30 ± 0.02 (−8.0%) | 3.21 ± 0.01 (−10.6%) |
| Ir | 3.18 | 3.10 ± 0.02 (−2.5%) | 3.00 ± 0.03 (−5.6%) | 2.94 ± 0.02 (−7.4%) | 2.87 ± 0.02 (−9.7%) | 2.78 ± 0.01 (−12.6%) |
| Pt | 3.33 | 3.27 ± 0.01 (−1.7%) | 3.21 ± 0.01 (−3.8%) | 3.13 ± 0.02 (−6.2%) | 3.05 ± 0.03 (−8.5%) | 2.94 ± 0.01 (−11.6%) |
